# Thermal expansion and heat capacity: ErAs3O9, polymorph S2

The nominal charges in ErAs3O9 are Er +3, As +5 and O -2.

The phonons here are calculated in the learned interatomic potential that was used for the structure search.

A harmonic crystal doesn't expand. A real one does because its frequencies change with strain, so that straining it can lower the phonons' free energy at the cost of some elastic energy. Two routes are taken. The first expands to first order about the static structure, which gives every direction. The second finds the least of the free energy over several volumes, which also gives the bulk modulus against temperature, but it keeps the static shape of the cell at each volume. Neither includes the change of frequency that the phonons' own amplitudes bring.

## Polymorph S2

The structure (P-3m1, 26 atoms) was taken from DFT and relaxed again in the learned potential, since phonons need a structure at rest in the forces that are used. Its volume went from 11.322 to 11.274 Å³ per atom, a change of −0.4%, and the furthest that an atom moved within the cell was 0.020 Å. The conventional cell is then a = 8.313, b = 8.313 and c = 4.898 Å, with α = 90.0°, β = 90.0° and γ = 120.0°.

The force constants come from moving each of the 26 atoms of the primitive cell by ±0.02 Å along three axes, in a supercell of 3146 atoms. On a mesh of 12×8×8 wave vectors, which avoids Γ, the frequencies reach 24.39 THz and average 13.59 THz. As interpolated, the lowest is imaginary, at 0.23i THz, and the 0.00% of the modes that are imaginary or under 0.1 THz are left out of every sum.

The softest interpolated modes were calculated again in supercells that hold their wave vectors, which are given in the conventional cell's reciprocal axes.

| q | Atoms in the supercell | Lowest mode as interpolated (THz) | Calculated directly (THz) |
| --- | --- | --- | --- |
| (1/14, −1/14, −1/14) | 364 | 0.25i | 0.48 |

The mesh's modes are spread as follows, per atom of the crystal. Each mode is divided among the elements by their shares of its kinetic energy.

| Frequency (THz) | All | O | As | Er |
| --- | --- | --- | --- | --- |
| 0.00 to 0.81 | 0.0018 | 0.0005 | 0.0007 | 0.0006 |
| 0.81 to 1.63 | 0.0138 | 0.0036 | 0.0053 | 0.0049 |
| 1.63 to 2.44 | 0.0979 | 0.0164 | 0.0265 | 0.0549 |
| 2.44 to 3.25 | 0.0909 | 0.0187 | 0.0279 | 0.0443 |
| 3.25 to 4.07 | 0.1287 | 0.0280 | 0.0449 | 0.0558 |
| 4.07 to 4.88 | 0.1047 | 0.0290 | 0.0422 | 0.0335 |
| 4.88 to 5.69 | 0.1226 | 0.0319 | 0.0710 | 0.0197 |
| 5.69 to 6.51 | 0.0597 | 0.0109 | 0.0452 | 0.0035 |
| 6.51 to 7.32 | 0.0694 | 0.0411 | 0.0250 | 0.0033 |
| 7.32 to 8.13 | 0.0751 | 0.0465 | 0.0269 | 0.0018 |
| 8.13 to 8.95 | 0.1465 | 0.1158 | 0.0293 | 0.0015 |
| 8.95 to 9.76 | 0.0986 | 0.0665 | 0.0309 | 0.0012 |
| 9.76 to 10.57 | 0.1422 | 0.1049 | 0.0353 | 0.0020 |
| 10.57 to 11.38 | 0.1262 | 0.1036 | 0.0220 | 0.0007 |
| 11.38 to 12.20 | 0.0911 | 0.0584 | 0.0322 | 0.0005 |
| 12.20 to 13.01 | 0.1061 | 0.0446 | 0.0609 | 0.0006 |
| 13.01 to 13.82 | 0.0752 | 0.0447 | 0.0302 | 0.0003 |
| 13.82 to 14.64 | 0.0703 | 0.0549 | 0.0150 | 0.0004 |
| 14.64 to 15.45 | 0.0713 | 0.0691 | 0.0022 | 0.0001 |
| 15.45 to 16.26 | 0.0795 | 0.0756 | 0.0039 | 0.0000 |
| 16.26 to 17.08 | 0.0840 | 0.0765 | 0.0075 | 0.0000 |
| 17.08 to 17.89 | 0.1266 | 0.1132 | 0.0134 | 0.0001 |
| 17.89 to 18.70 | 0.1055 | 0.0919 | 0.0135 | 0.0001 |
| 18.70 to 19.52 | 0.1062 | 0.0949 | 0.0112 | 0.0000 |
| 19.52 to 20.33 | 0.1100 | 0.0976 | 0.0124 | 0.0000 |
| 20.33 to 21.14 | 0.1099 | 0.0940 | 0.0158 | 0.0000 |
| 21.14 to 21.96 | 0.0475 | 0.0412 | 0.0063 | 0.0000 |
| 21.96 to 22.77 | 0.1583 | 0.1433 | 0.0150 | 0.0000 |
| 22.77 to 23.58 | 0.3052 | 0.2924 | 0.0122 | 0.0006 |
| 23.58 to 24.40 | 0.0751 | 0.0674 | 0.0076 | 0.0001 |

### Heat capacity and entropy

With x = hν/kT, a mode adds k·x²eˣ/(eˣ − 1)² to the heat capacity, k[x/(eˣ − 1) − ln(1 − e⁻ˣ)] to the entropy, and hν/2 + kT ln(1 − e⁻ˣ) to the free energy. These are averaged over the mesh, and given per atom. The mean square frequency is 232.51 THz², which corresponds to a Debye temperature of (h/k)·√(5⟨ν²⟩/3) = 945 K.

| T (K) | Free energy (meV) | Energy (meV) | Entropy (k) | Cv (k) | Cv (J/(g K)) |
| --- | --- | --- | --- | --- | --- |
| 0 | 84.31 | 84.31 | 0.0000 | 0.0000 | 0.0000 |
| 30 | 84.29 | 84.38 | 0.0326 | 0.0927 | 0.0187 |
| 40 | 84.25 | 84.49 | 0.0695 | 0.1689 | 0.0341 |
| 50 | 84.17 | 84.67 | 0.1159 | 0.2497 | 0.0504 |
| 75 | 83.77 | 85.43 | 0.2560 | 0.4560 | 0.0920 |
| 100 | 83.05 | 86.64 | 0.4158 | 0.6652 | 0.1341 |
| 125 | 81.97 | 88.29 | 0.5867 | 0.8740 | 0.1762 |
| 150 | 80.52 | 90.40 | 0.7642 | 1.0782 | 0.2174 |
| 200 | 76.45 | 95.87 | 1.1272 | 1.4543 | 0.2933 |
| 250 | 70.81 | 102.84 | 1.4866 | 1.7674 | 0.3564 |
| 300 | 63.66 | 111.01 | 1.8316 | 2.0137 | 0.4061 |
| 350 | 55.06 | 120.11 | 2.1568 | 2.2029 | 0.4442 |
| 400 | 45.10 | 129.93 | 2.4609 | 2.3477 | 0.4734 |
| 450 | 33.88 | 140.29 | 2.7441 | 2.4592 | 0.4959 |
| 500 | 21.48 | 151.08 | 3.0079 | 2.5461 | 0.5134 |
| 600 | −6.53 | 173.59 | 3.4838 | 2.6692 | 0.5382 |
| 700 | −38.39 | 196.96 | 3.9017 | 2.7495 | 0.5544 |
| 800 | −73.64 | 220.91 | 4.2727 | 2.8044 | 0.5655 |
| 900 | −111.92 | 245.25 | 4.6054 | 2.8432 | 0.5733 |
| 1000 | −152.93 | 269.88 | 4.9065 | 2.8717 | 0.5791 |

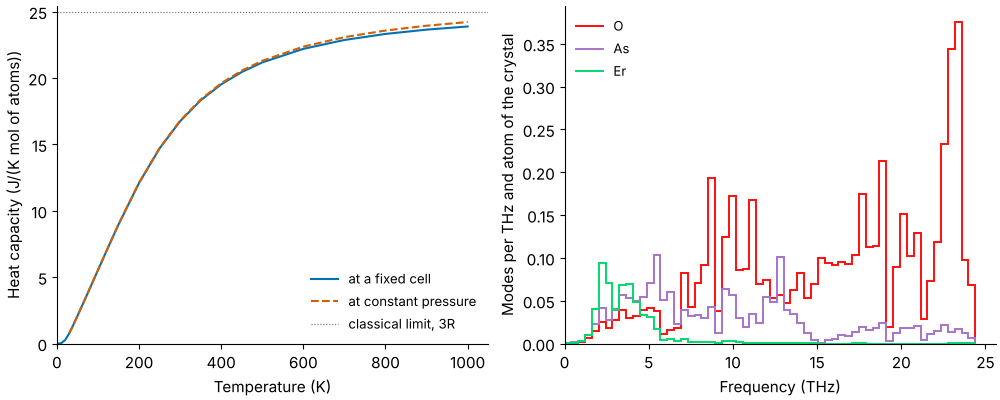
The lattice's heat capacity in S2 (left), and the density of the phonons from which it comes, divided among the elements by their shares of each mode's kinetic energy (right).

### Stiffness

The cell was strained by ±0.6% in each of the six Voigt directions, with shears as engineering strains, and its atoms were relaxed each time. x, y and z are the Cartesian axes in which the conventional cell's unit vectors are a = (1.000, 0.000, 0.000), b = (−0.500, 0.866, 0.000), c = (0.000, 0.000, 1.000). Stresses are in GPa, and positive in tension.

| Strain | xx | yy | zz | yz | xz | xy | Energy (meV/atom) | Largest shift (Å) |
| --- | --- | --- | --- | --- | --- | --- | --- | --- |
| +xx | 2.070 | 0.850 | 0.392 | 0.150 | 0.000 | 0.000 | 0.440 | 0.006 |
| −xx | −2.129 | −0.876 | −0.413 | −0.156 | 0.000 | 0.000 | 0.449 | 0.006 |
| +yy | 0.845 | 2.073 | 0.391 | −0.150 | 0.000 | 0.000 | 0.441 | 0.007 |
| −yy | −0.881 | −2.124 | −0.413 | 0.156 | 0.000 | 0.000 | 0.448 | 0.007 |
| +zz | 0.392 | 0.392 | 1.061 | 0.000 | 0.000 | 0.000 | 0.226 | 0.007 |
| −zz | −0.411 | −0.411 | −1.088 | 0.000 | 0.000 | 0.000 | 0.231 | 0.007 |
| +yz | 0.153 | −0.153 | −0.003 | 0.330 | 0.000 | 0.000 | 0.071 | 0.008 |
| −yz | −0.154 | 0.151 | −0.004 | −0.325 | 0.000 | 0.000 | 0.070 | 0.008 |
| +xz | −0.001 | −0.001 | −0.005 | −0.003 | 0.327 | 0.153 | 0.071 | 0.008 |
| −xz | −0.001 | −0.001 | −0.004 | −0.003 | −0.327 | −0.153 | 0.071 | 0.008 |
| +xy | 0.000 | −0.004 | −0.002 | 0.000 | 0.152 | 0.619 | 0.132 | 0.004 |
| −xy | 0.000 | −0.004 | −0.002 | 0.000 | −0.152 | −0.619 | 0.132 | 0.004 |

Each column of the stiffness is the difference between two such stresses over 0.012. So C₁₁ = (2.070 − (−2.129))/0.012 = 349.9 GPa. Making the matrix symmetric and giving it the relaxed structure's symmetry changes no entry by more than 0.2 GPa.

| C (GPa) | xx | yy | zz | yz | xz | xy |
| --- | --- | --- | --- | --- | --- | --- |
| xx | 349.9 | 143.7 | 67.0 | 25.4 | 0.0 | 0.0 |
| yy | 143.7 | 349.9 | 67.0 | −25.4 | 0.0 | 0.0 |
| zz | 67.0 | 67.0 | 179.1 | 0.0 | 0.0 | 0.0 |
| yz | 25.4 | −25.4 | 0.0 | 54.5 | 0.0 | 0.0 |
| xz | 0.0 | 0.0 | 0.0 | 0.0 | 54.5 | 25.4 |
| xy | 0.0 | 0.0 | 0.0 | 0.0 | 25.4 | 103.1 |

Its least eigenvalue is 43.6 GPa, so it resists every strain. Its inverse is the compliance S, and one over the sum of S's upper left nine entries is the static bulk modulus under even pressure, 136.0 GPa.

### Grüneisen parameters

The force constants were calculated again in each of the twelve strained cells. A mode with eigenvector e and angular frequency ω then has γᵢ = −⟨e|∂D/∂εᵢ|e⟩/(2ω²) = −∂ln ω/∂εᵢ, where D is the dynamical matrix, and its volume parameter is the mean of γ along x, y and z. The optical modes at Γ are these. Each tensor is given the relaxed structure's symmetry, since a supercell can have less. Modes within 0.005 THz share their mean. No separate long-range electric term is added to the phonons, so the splitting of longitudinal from transverse optical modes is missing at Γ and rough near it.

| Mode | THz | Mostly | γ xx | γ yy | γ zz | γ volume |
| --- | --- | --- | --- | --- | --- | --- |
| 4 | 2.42 | Er 76% | −1.05 | −1.05 | −0.66 | −0.92 |
| 5 | 2.42 | Er 76% | −0.99 | −0.99 | 0.11 | −0.62 |
| 6 | 3.53 | Er 55% | −0.29 | −0.29 | 1.03 | 0.15 |
| 7 | 3.53 | Er 55% | −0.26 | −0.26 | 1.15 | 0.21 |
| 8 | 4.24 | Er 99% | 2.04 | 2.04 | 1.81 | 1.96 |
| 9 | 4.68 | As 52% | 0.54 | 0.54 | 0.42 | 0.50 |
| 10 | 4.69 | As 52% | 0.54 | 0.54 | 0.42 | 0.50 |
| 11 | 4.69 | As 52% | 0.54 | 0.54 | 0.42 | 0.50 |
| 12 | 4.70 | As 53% | 0.37 | 0.37 | 0.14 | 0.29 |
| 13 | 4.72 | Er 63% | 1.51 | 1.51 | 0.68 | 1.23 |
| 14 | 4.91 | As 86% | −0.34 | −0.34 | −0.08 | −0.25 |
| 15 | 5.13 | As 88% | 1.23 | 1.23 | 1.14 | 1.20 |
| 16 | 5.95 | As 94% | 0.72 | 0.72 | 0.32 | 0.59 |
| 17 | 7.35 | O 70% | 1.30 | 1.30 | 0.11 | 0.90 |
| 18 | 7.35 | O 70% | 1.30 | 1.30 | 0.11 | 0.90 |
| 19 | 7.54 | O 97% | 0.99 | 0.99 | 0.18 | 0.72 |
| 20 | 8.10 | O 49% | 1.25 | 1.25 | 1.02 | 1.17 |
| 21 | 8.10 | O 49% | 1.25 | 1.25 | 1.02 | 1.17 |
| 22 | 8.54 | O 95% | 0.44 | 0.44 | −0.31 | 0.19 |
| 23 | 8.84 | O 81% | 0.59 | 0.59 | 0.33 | 0.50 |
| 24 | 8.84 | O 81% | 0.59 | 0.59 | 0.33 | 0.50 |
| 25 | 9.83 | O 78% | 1.08 | 1.08 | 0.43 | 0.87 |
| 26 | 9.84 | O 78% | 1.12 | 1.12 | 0.49 | 0.91 |
| 27 | 9.97 | O 69% | 0.90 | 0.90 | 0.73 | 0.84 |
| 28 | 9.98 | O 69% | 0.89 | 0.89 | 0.73 | 0.84 |
| 29 | 10.31 | O 83% | 1.46 | 1.46 | 0.59 | 1.17 |
| 30 | 10.44 | O 54% | 1.42 | 1.42 | 0.16 | 1.00 |
| 31 | 10.99 | O 80% | 0.76 | 0.76 | 0.16 | 0.56 |
| 32 | 11.00 | O 80% | 0.73 | 0.73 | 0.17 | 0.54 |
| 33 | 11.56 | O 72% | 0.79 | 0.79 | −0.05 | 0.51 |
| 34 | 11.56 | O 72% | 0.79 | 0.79 | −0.05 | 0.51 |
| 35 | 11.78 | O 61% | 0.91 | 0.91 | 0.19 | 0.67 |
| 36 | 11.78 | O 61% | 0.91 | 0.91 | 0.19 | 0.67 |
| 37 | 12.29 | O 90% | 1.01 | 1.01 | 0.41 | 0.81 |
| 38 | 12.33 | O 62% | 1.08 | 1.08 | 0.48 | 0.88 |
| 39 | 12.75 | As 91% | 1.12 | 1.12 | 0.42 | 0.89 |
| 40 | 12.75 | As 91% | 1.12 | 1.12 | 0.42 | 0.89 |
| 41 | 13.92 | O 90% | 0.90 | 0.90 | 0.08 | 0.63 |
| 42 | 14.19 | O 69% | 0.89 | 0.89 | 0.20 | 0.66 |
| 43 | 14.36 | O 97% | 2.24 | 2.24 | 0.52 | 1.67 |
| 44 | 14.93 | O 99% | 1.93 | 1.93 | 0.10 | 1.32 |
| 45 | 16.01 | O 83% | 1.61 | 1.61 | 0.73 | 1.32 |
| 46 | 16.01 | O 83% | 1.61 | 1.61 | 0.73 | 1.32 |
| 47 | 16.05 | O 98% | 1.64 | 1.64 | 0.46 | 1.25 |
| 48 | 16.05 | O 98% | 1.64 | 1.64 | 0.46 | 1.25 |
| 49 | 16.49 | O 90% | 2.12 | 2.12 | 0.75 | 1.66 |
| 50 | 17.74 | O 94% | 1.76 | 1.76 | 0.74 | 1.42 |
| 51 | 17.74 | O 94% | 1.76 | 1.76 | 0.74 | 1.42 |
| 52 | 17.93 | O 91% | 1.57 | 1.57 | 0.26 | 1.13 |
| 53 | 18.31 | O 82% | 1.72 | 1.72 | 0.56 | 1.33 |
| 54 | 18.31 | O 82% | 1.72 | 1.72 | 0.56 | 1.33 |
| 55 | 18.76 | O 92% | 1.38 | 1.38 | 0.54 | 1.10 |
| 56 | 18.76 | O 92% | 1.38 | 1.38 | 0.54 | 1.10 |
| 57 | 19.37 | O 93% | 1.24 | 1.24 | 0.22 | 0.90 |
| 58 | 19.37 | O 93% | 1.24 | 1.24 | 0.22 | 0.90 |
| 59 | 19.48 | O 69% | 1.01 | 1.01 | 0.39 | 0.80 |
| 60 | 19.75 | O 94% | 1.37 | 1.37 | 0.18 | 0.98 |
| 61 | 19.75 | O 94% | 1.37 | 1.37 | 0.18 | 0.98 |
| 62 | 20.83 | O 78% | 1.18 | 1.18 | 0.57 | 0.97 |
| 63 | 21.06 | O 73% | 1.06 | 1.06 | 0.36 | 0.83 |
| 64 | 21.19 | O 93% | 1.37 | 1.37 | −0.01 | 0.91 |
| 65 | 22.37 | O 88% | 0.78 | 0.78 | 0.45 | 0.67 |
| 66 | 22.37 | O 88% | 0.78 | 0.78 | 0.45 | 0.67 |
| 67 | 22.54 | O 99% | 1.10 | 1.10 | 0.14 | 0.78 |
| 68 | 22.55 | O 92% | 0.79 | 0.79 | 0.53 | 0.71 |
| 69 | 22.56 | O 92% | 0.79 | 0.79 | 0.53 | 0.71 |
| 70 | 22.75 | O 99% | 0.69 | 0.69 | 0.80 | 0.73 |
| 71 | 23.15 | O 95% | 0.93 | 0.93 | 0.42 | 0.76 |
| 72 | 23.15 | O 95% | 0.93 | 0.93 | 0.42 | 0.76 |
| 73 | 23.32 | O 95% | 0.95 | 0.95 | 0.82 | 0.91 |
| 74 | 23.33 | O 95% | 0.95 | 0.95 | 0.82 | 0.91 |
| 75 | 23.35 | O 98% | 0.89 | 0.89 | 1.01 | 0.93 |
| 76 | 23.43 | O 95% | 0.79 | 0.79 | 0.45 | 0.68 |
| 77 | 23.43 | O 95% | 0.79 | 0.79 | 0.45 | 0.68 |
| 78 | 23.98 | O 91% | 0.86 | 0.86 | 0.68 | 0.80 |

Over the whole mesh, with the branches numbered by frequency at each wave vector:

| Branch | Range (THz) | Mean γ | Its standard deviation | Heat capacity at 300 K (k) | Mostly |
| --- | --- | --- | --- | --- | --- |
| 1 | 0.23i to 2.21 | −1.43 | 1.53 | 0.991 | Er 50% |
| 2 | 0.46 to 2.34 | −0.37 | 0.75 | 0.991 | Er 52% |
| 3 | 0.69 to 2.62 | −0.20 | 0.68 | 0.989 | Er 56% |
| 4 | 2.26 to 3.10 | 0.13 | 0.61 | 0.985 | Er 65% |
| 5 | 2.33 to 3.34 | 0.30 | 0.63 | 0.981 | As 38% |
| 6 | 2.85 to 3.71 | 0.43 | 0.42 | 0.977 | As 39% |
| 7 | 3.28 to 3.93 | 0.56 | 0.47 | 0.973 | Er 43% |
| 8 | 3.43 to 4.22 | 0.73 | 0.53 | 0.970 | Er 48% |
| 9 | 3.51 to 4.71 | 0.79 | 0.51 | 0.967 | Er 43% |
| 10 | 4.03 to 4.89 | 0.96 | 0.32 | 0.962 | As 38% |
| 11 | 4.21 to 4.95 | 0.70 | 0.18 | 0.956 | As 45% |
| 12 | 4.63 to 5.19 | 0.70 | 0.29 | 0.950 | As 41% |
| 13 | 4.82 to 5.65 | 0.77 | 0.23 | 0.944 | As 54% |
| 14 | 4.95 to 5.70 | 0.68 | 0.21 | 0.940 | As 61% |
| 15 | 5.18 to 5.87 | 0.75 | 0.16 | 0.934 | As 71% |
| 16 | 5.96 to 6.30 | 0.85 | 0.15 | 0.923 | As 79% |
| 17 | 6.14 to 7.32 | 1.09 | 0.14 | 0.906 | O 54% |
| 18 | 6.68 to 7.53 | 1.05 | 0.16 | 0.898 | O 63% |
| 19 | 6.89 to 8.10 | 0.91 | 0.15 | 0.887 | O 56% |
| 20 | 7.75 to 8.43 | 0.83 | 0.16 | 0.873 | O 69% |
| 21 | 7.92 to 8.67 | 0.74 | 0.19 | 0.864 | O 71% |
| 22 | 8.28 to 8.85 | 0.37 | 0.17 | 0.855 | O 87% |
| 23 | 8.31 to 8.94 | 0.46 | 0.17 | 0.851 | O 79% |
| 24 | 8.32 to 9.10 | 0.41 | 0.09 | 0.849 | O 80% |
| 25 | 9.22 to 9.81 | 0.96 | 0.17 | 0.829 | O 64% |
| 26 | 9.28 to 9.90 | 0.90 | 0.18 | 0.825 | O 66% |
| 27 | 9.55 to 9.95 | 0.84 | 0.11 | 0.818 | O 71% |
| 28 | 9.61 to 10.08 | 0.84 | 0.07 | 0.813 | O 75% |
| 29 | 9.97 to 10.50 | 0.86 | 0.07 | 0.807 | O 73% |
| 30 | 10.12 to 10.80 | 0.82 | 0.07 | 0.800 | O 75% |
| 31 | 10.54 to 11.25 | 0.76 | 0.06 | 0.784 | O 79% |
| 32 | 10.88 to 11.35 | 0.68 | 0.07 | 0.775 | O 84% |
| 33 | 11.07 to 11.64 | 0.59 | 0.11 | 0.770 | O 81% |
| 34 | 11.12 to 11.96 | 0.65 | 0.05 | 0.760 | O 84% |
| 35 | 11.54 to 12.28 | 0.73 | 0.11 | 0.744 | O 57% |
| 36 | 11.57 to 12.41 | 0.71 | 0.09 | 0.739 | O 51% |
| 37 | 12.06 to 13.16 | 0.69 | 0.05 | 0.720 | O 51% |
| 38 | 12.31 to 13.20 | 0.81 | 0.07 | 0.715 | As 65% |
| 39 | 12.67 to 13.62 | 0.68 | 0.09 | 0.700 | O 59% |
| 40 | 12.75 to 13.77 | 0.79 | 0.06 | 0.694 | As 55% |
| 41 | 13.56 to 14.46 | 0.67 | 0.13 | 0.670 | O 82% |
| 42 | 13.68 to 14.63 | 0.78 | 0.28 | 0.662 | O 71% |
| 43 | 14.38 to 15.24 | 1.53 | 0.31 | 0.638 | O 93% |
| 44 | 14.94 to 15.33 | 1.40 | 0.07 | 0.625 | O 99% |
| 45 | 15.46 to 16.00 | 1.38 | 0.07 | 0.607 | O 95% |
| 46 | 15.61 to 16.27 | 1.30 | 0.07 | 0.594 | O 95% |
| 47 | 16.06 to 16.73 | 1.37 | 0.09 | 0.579 | O 91% |
| 48 | 16.44 to 17.20 | 1.31 | 0.06 | 0.566 | O 91% |
| 49 | 16.50 to 17.61 | 1.28 | 0.06 | 0.553 | O 89% |
| 50 | 17.19 to 17.89 | 1.32 | 0.08 | 0.540 | O 90% |
| 51 | 17.48 to 17.99 | 1.33 | 0.10 | 0.532 | O 89% |
| 52 | 17.74 to 18.19 | 1.29 | 0.11 | 0.527 | O 90% |
| 53 | 17.81 to 18.57 | 1.22 | 0.07 | 0.516 | O 86% |
| 54 | 18.08 to 18.75 | 1.20 | 0.11 | 0.507 | O 87% |
| 55 | 18.31 to 19.00 | 1.18 | 0.09 | 0.497 | O 87% |
| 56 | 18.76 to 19.03 | 1.14 | 0.04 | 0.493 | O 90% |
| 57 | 18.77 to 19.46 | 1.03 | 0.06 | 0.488 | O 91% |
| 58 | 19.40 to 20.24 | 0.94 | 0.02 | 0.459 | O 87% |
| 59 | 19.51 to 20.35 | 0.95 | 0.02 | 0.455 | O 88% |
| 60 | 19.76 to 20.54 | 0.97 | 0.03 | 0.447 | O 90% |
| 61 | 19.89 to 20.86 | 0.90 | 0.05 | 0.437 | O 86% |
| 62 | 20.42 to 21.19 | 0.86 | 0.04 | 0.427 | O 82% |
| 63 | 20.60 to 21.39 | 0.88 | 0.05 | 0.421 | O 90% |
| 64 | 21.15 to 22.26 | 0.70 | 0.05 | 0.394 | O 86% |
| 65 | 21.67 to 22.44 | 0.68 | 0.01 | 0.387 | O 89% |
| 66 | 21.74 to 22.70 | 0.74 | 0.03 | 0.378 | O 91% |
| 67 | 22.34 to 22.82 | 0.74 | 0.02 | 0.372 | O 93% |
| 68 | 22.47 to 23.02 | 0.76 | 0.02 | 0.369 | O 92% |
| 69 | 22.50 to 23.08 | 0.77 | 0.03 | 0.365 | O 91% |
| 70 | 22.77 to 23.14 | 0.79 | 0.03 | 0.360 | O 97% |
| 71 | 22.92 to 23.19 | 0.76 | 0.04 | 0.357 | O 97% |
| 72 | 23.04 to 23.29 | 0.78 | 0.05 | 0.355 | O 97% |
| 73 | 23.09 to 23.35 | 0.81 | 0.06 | 0.353 | O 97% |
| 74 | 23.17 to 23.40 | 0.75 | 0.06 | 0.352 | O 96% |
| 75 | 23.23 to 23.45 | 0.74 | 0.04 | 0.350 | O 95% |
| 76 | 23.32 to 23.53 | 0.67 | 0.06 | 0.347 | O 94% |
| 77 | 23.41 to 24.01 | 0.84 | 0.06 | 0.335 | O 90% |
| 78 | 23.74 to 24.39 | 0.90 | 0.06 | 0.330 | O 90% |

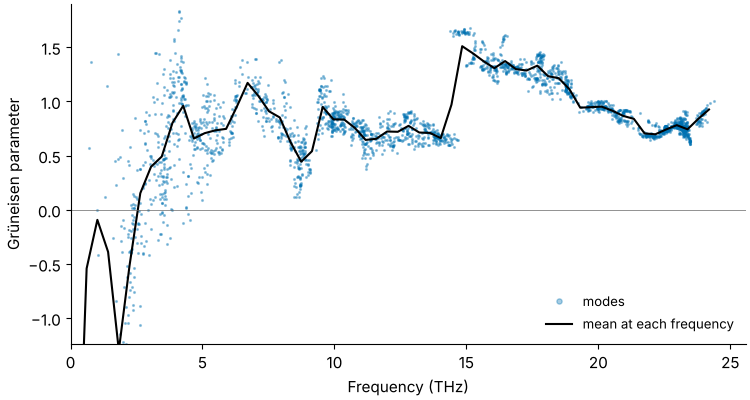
The volume Grüneisen parameters of 2,500 modes of S2 picked at random from the mesh, of which 21 lie outside the plot. A positive one softens as the crystal swells. Modes with a negative one hold 6.2% of the heat capacity at 300 K.

### Expansion to first order

Warming at a fixed cell builds up a thermal pressure, positive in compression, whose slope with temperature is Σ c·γᵢ/V over the modes, where c is a mode's heat capacity. Letting the cell yield turns that into α = S·Σ c·γ/V. At 300 K, Cv = 2.0137 k per atom and V = 11.274 Å³ per atom, so Cv/V = 2.4660 MPa/K.

| Direction | γ, weighted by heat capacity | Thermal pressure's slope (MPa/K) | α (10⁻⁶/K) |
| --- | --- | --- | --- |
| xx | 0.893 | 2.202 | 4.05 |
| yy | 0.893 | 2.202 | 4.05 |
| zz | 0.440 | 1.086 | 3.04 |
| yz | 0.000 | 0.000 | 0.00 |
| xz | 0.000 | 0.000 | 0.00 |
| xy | 0.000 | 0.000 | 0.00 |

The first three add up to a volume coefficient of 11.1×10⁻⁶/K, and the shears are engineering strains. The tensor's principal values are 3.0, 4.0, 4.0×10⁻⁶/K. Zero-point motion alone swells the static cell by 0.62% in volume. The heat capacity at constant pressure adds T·V·α·C·α, which is 0.0052 k per atom at 300 K.

| T (K) | γ = αBV/Cv | α along a (10⁻⁶/K) | along b | along c | α volume | Volume over the static one (%) | Cp (J/(K mol of atoms)) |
| --- | --- | --- | --- | --- | --- | --- | --- |
| 30 | −0.059 | −0.12 | −0.12 | 0.20 | −0.05 | 0.619 | 0.770 |
| 40 | 0.137 | −0.14 | −0.14 | 0.49 | 0.21 | 0.619 | 1.404 |
| 50 | 0.262 | −0.11 | −0.11 | 0.81 | 0.59 | 0.620 | 2.076 |
| 75 | 0.414 | 0.13 | 0.13 | 1.44 | 1.70 | 0.623 | 3.792 |
| 100 | 0.478 | 0.52 | 0.52 | 1.82 | 2.86 | 0.628 | 5.531 |
| 125 | 0.515 | 1.00 | 1.00 | 2.06 | 4.05 | 0.637 | 7.269 |
| 150 | 0.542 | 1.51 | 1.51 | 2.24 | 5.26 | 0.649 | 8.969 |
| 200 | 0.579 | 2.52 | 2.52 | 2.54 | 7.58 | 0.681 | 12.104 |
| 250 | 0.601 | 3.38 | 3.38 | 2.81 | 9.56 | 0.724 | 14.721 |
| 300 | 0.614 | 4.05 | 4.05 | 3.04 | 11.13 | 0.776 | 16.786 |
| 350 | 0.623 | 4.56 | 4.56 | 3.22 | 12.35 | 0.835 | 18.378 |
| 400 | 0.629 | 4.96 | 4.96 | 3.37 | 13.28 | 0.899 | 19.603 |
| 450 | 0.633 | 5.26 | 5.26 | 3.49 | 14.00 | 0.967 | 20.552 |
| 500 | 0.635 | 5.49 | 5.49 | 3.59 | 14.56 | 1.039 | 21.296 |
| 600 | 0.639 | 5.82 | 5.82 | 3.72 | 15.36 | 1.188 | 22.363 |
| 700 | 0.642 | 6.03 | 6.03 | 3.82 | 15.88 | 1.345 | 23.073 |
| 800 | 0.643 | 6.18 | 6.18 | 3.88 | 16.23 | 1.506 | 23.571 |
| 900 | 0.644 | 6.28 | 6.28 | 3.93 | 16.48 | 1.669 | 23.935 |
| 1000 | 0.645 | 6.36 | 6.36 | 3.96 | 16.67 | 1.835 | 24.212 |

Under 30 K the mesh is too coarse for the few modes that count.

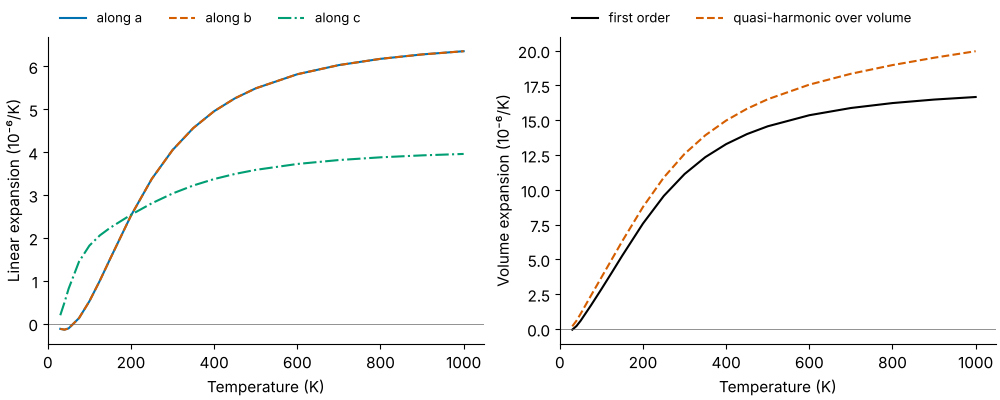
The coefficients of thermal expansion of S2, along the conventional cell's axes to first order (left) and of its volume (right). The quasi-harmonic curve ends where its least free energy leaves the volumes in the fit, or at 1,000 K.

### The quasi-harmonic approximation over volume

At each of these volumes the cell's shape and the atoms were relaxed in the static potential, and the phonons were calculated again. Energies are in meV per atom, the static one being measured from the static minimum.

| Change (%) | Volume (Å³/atom) | Static energy | Static pressure (GPa) | Lowest mode (THz) | Mean (THz) | Phonons' free energy at 0 K | 300 K | 600 K | 900 K | In the fit |
| --- | --- | --- | --- | --- | --- | --- | --- | --- | --- | --- |
| −3.5 | 10.879 | 6.24 | 5.227 | 0.25i | 13.947 | 86.52 | 66.46 | −2.23 | −105.87 | yes |
| −2.0 | 11.049 | 1.99 | 2.872 | 0.24i | 13.793 | 85.56 | 65.26 | −4.05 | −108.42 | yes |
| −1.0 | 11.161 | 0.49 | 1.400 | 0.24i | 13.690 | 84.92 | 64.43 | −5.34 | −110.24 | yes |
| 0.0 | 11.274 | 0.00 | 0.000 | 0.23i | 13.591 | 84.31 | 63.66 | −6.53 | −111.92 | yes |
| 1.0 | 11.387 | 0.47 | −1.325 | 0.23i | 13.499 | 83.74 | 62.95 | −7.61 | −113.43 | yes |
| 2.0 | 11.499 | 1.85 | −2.589 | 0.21i | 13.409 | 83.18 | 62.27 | −8.64 | −114.87 | yes |
| 3.5 | 11.669 | 5.53 | −4.360 | 0.20i | 13.269 | 82.31 | 61.11 | −10.47 | −117.47 | yes |
| 5.0 | 11.838 | 11.01 | −5.998 | 0.19i | 13.124 | 81.41 | 59.81 | −12.59 | −120.50 | yes |
| 7.0 | 12.063 | 20.87 | −7.972 | 0.19i | 12.951 | 80.34 | 58.37 | −14.88 | −123.75 | yes |
| 9.5 | 12.345 | 36.87 | −10.166 | 0.18i | 12.737 | 79.02 | 56.43 | −18.04 | −128.27 | yes |

Modes that are imaginary or under 0.1 THz are left out of the sums, and take their entropy with them. So the fit uses the longest run of volumes round the static one in which a real lowest mode keeps a third of its frequency, the share that is left out changes by under 0.05%, the cell relaxed, and the results lie on smooth curves.

The static energy is fitted by a third-order Birch–Murnaghan curve, which gives the calculated pressures within 0.02 GPa, and the phonons' free energy by a parabola, which misses it at 300 K by at most 0.085 meV per atom. Their sum F is least at the equilibrium volume. There B = V·∂²F/∂V², α = (∂s/∂V)/B with s the entropy, and Cp = Cv + T·V·B·α².

| T (K) | Volume (Å³/atom) | B (GPa) | α volume (10⁻⁶/K) | The same to first order | Cp (J/(K mol of atoms)) |
| --- | --- | --- | --- | --- | --- |
| 0 | 11.3451 | 133.9 | 0.0 | 0.0 | 0.000 |
| 50 | 11.3451 | 133.9 | 1.1 | 0.6 | 2.082 |
| 75 | 11.3458 | 133.8 | 2.4 | 1.7 | 3.806 |
| 100 | 11.3466 | 133.6 | 3.7 | 2.9 | 5.554 |
| 125 | 11.3477 | 133.4 | 5.0 | 4.1 | 7.301 |
| 150 | 11.3495 | 133.2 | 6.3 | 5.3 | 9.010 |
| 200 | 11.3535 | 132.8 | 8.8 | 7.6 | 12.159 |
| 250 | 11.3594 | 132.2 | 10.9 | 9.6 | 14.781 |
| 300 | 11.3660 | 131.6 | 12.6 | 11.1 | 16.846 |
| 350 | 11.3733 | 131.1 | 13.9 | 12.4 | 18.435 |
| 400 | 11.3817 | 130.4 | 15.0 | 13.3 | 19.656 |
| 450 | 11.3905 | 129.8 | 15.8 | 14.0 | 20.600 |
| 500 | 11.3997 | 129.1 | 16.5 | 14.6 | 21.340 |
| 600 | 11.4191 | 127.8 | 17.6 | 15.4 | 22.400 |
| 700 | 11.4396 | 126.5 | 18.3 | 15.9 | 23.105 |
| 800 | 11.4612 | 125.1 | 19.0 | 16.2 | 23.600 |
| 900 | 11.4832 | 123.7 | 19.5 | 16.5 | 23.964 |
| 1000 | 11.5059 | 122.3 | 20.0 | 16.7 | 24.244 |

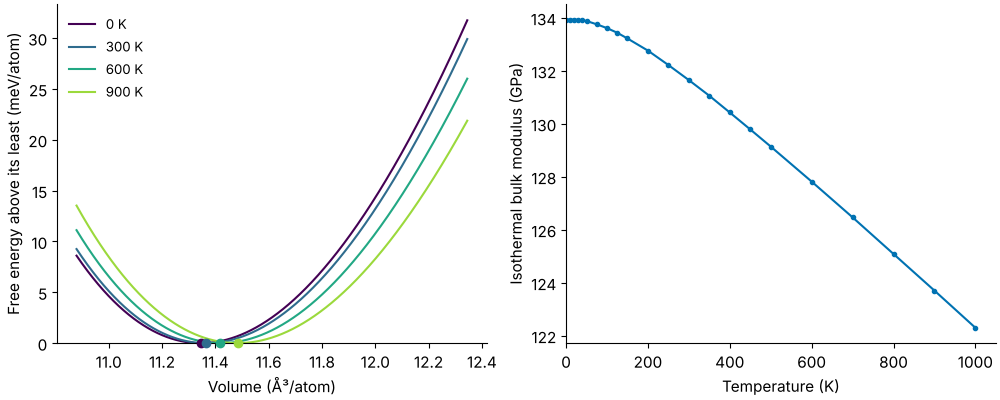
The fitted quasi-harmonic free energy of S2 against volume, each curve measured from its own lowest value, with a dot on each minimum that lies inside the range (left). The bulk modulus is the curvature at the minimum (right).

### Error bars

The first-order calculation was repeated with a supercell of 1742 atoms, a mesh of 8×6×6 and strains of ±1.0%. Its lowest mode is 0.48 THz. At 300 K the two runs give the following.

| Run | α along a (10⁻⁶/K) | along b | along c | α volume | γ = αBV/Cv | Static B (GPa) | Cp (J/(K mol of atoms)) | Entropy (J/(K mol of atoms)) |
| --- | --- | --- | --- | --- | --- | --- | --- | --- |
| Main | 4.05 | 4.05 | 3.04 | 11.13 | 0.61 | 136.05 | 16.79 | 15.23 |
| Repeated | 4.09 | 4.09 | 2.88 | 11.06 | 0.61 | 136.16 | 16.79 | 15.23 |

The fit over volume was repeated without an outer volume.

| Fit | B (GPa) | α volume (10⁻⁶/K) |
| --- | --- | --- |
| All volumes | 131.65 | 12.58 |
| Without the smallest | 131.59 | 12.34 |
| Without the largest | 131.69 | 12.58 |

The potential was tested against r²SCAN+rVV10 in a cell of 26 atoms of S2, at rest and with every atom moved at random by about 0.06 Å along each axis, one way and then the opposite way. The part of the forces that changes sign is harmonic, and the part that keeps its sign is anharmonic.

| Part | DFT's rms force (eV/Å) | The potential's over DFT's, by least squares | Rms miss |
| --- | --- | --- | --- |
| Harmonic | 1.5892 | 1.02 | 3% |
| Anharmonic | 0.3712 | 1.06 | 7% |

Scaling each set of constants to match DFT gives a further row. The expansion goes as the cubic constants over the square of the harmonic ones, γ as their plain ratio, B as the harmonic ones, and the entropy as −1.5R times their logarithm.

| Value | Source | Arithmetic | Change |
| --- | --- | --- | --- |
| Volume expansion, first order (10⁻⁶/K) | supercell, mesh and strain | 11.06 − 11.13 | −0.07 |
| Volume expansion, first order (10⁻⁶/K) | the two theories | 12.58 − 11.13 | 1.45 |
| Volume expansion, first order (10⁻⁶/K) | the potential against DFT | 11.13 × (1.02²/1.06 − 1) | −0.21 |
| Volume expansion, quasi-harmonic over volume (10⁻⁶/K) | the two theories | 11.13 − 12.58 | −1.45 |
| Volume expansion, quasi-harmonic over volume (10⁻⁶/K) | the fit's range | 12.34 − 12.58 | −0.24 |
| Volume expansion, quasi-harmonic over volume (10⁻⁶/K) | the potential against DFT | 12.58 × (1.02²/1.06 − 1) | −0.23 |
| Grüneisen parameter, αBV/Cv | supercell, mesh and strain | 0.61 − 0.61 | 0.00 |
| Grüneisen parameter, αBV/Cv | the two theories | 1.45 × 0.0552, which is BV/Cv in 10⁶ K | 0.08 |
| Grüneisen parameter, αBV/Cv | the potential against DFT | 0.61 × (1.02/1.06 − 1) | −0.02 |
| Cp (J/(K mol of atoms)) | supercell, mesh and strain | 16.79 − 16.79 | 0.00 |
| Cp (J/(K mol of atoms)) | the expansion's bar | 2 × 1.47/11.13 × 0.04, which is Cp − Cv | 0.01 |
| Vibrational entropy (J/(K mol of atoms)) | supercell, mesh and strain | 15.23 − 15.23 | 0.00 |
| Vibrational entropy (J/(K mol of atoms)) | the potential against DFT | 1.5R × ln 1.02 | 0.25 |
| Static bulk modulus (GPa) | supercell, mesh and strain | 136.16 − 136.05 | 0.11 |
| Static bulk modulus (GPa) | the potential against DFT | 136.05 × (1/1.02 − 1) | −2.67 |
| Bulk modulus, quasi-harmonic over volume (GPa) | the fit's range | 131.59 − 131.65 | −0.06 |
| Bulk modulus, quasi-harmonic over volume (GPa) | the potential against DFT | 131.65 × (1/1.02 − 1) | −2.58 |

A value's bar is the root of the sum of the squares of its changes, and at least one in the last place that is printed.

## The polymorph's values

| At 300 K | Value | Error bar | The bar covers |
| --- | --- | --- | --- |
| Volume expansion, first order (10⁻⁶/K) | 11.1 | ±1.5 | supercell, mesh and strain; the two theories; the potential against DFT |
| Volume expansion, quasi-harmonic over volume (10⁻⁶/K) | 12.6 | ±1.5 | the two theories; the fit's range; the potential against DFT |
| Grüneisen parameter, αBV/Cv | 0.61 | ±0.08 | supercell, mesh and strain; the two theories; the potential against DFT |
| Cp (J/(K mol of atoms)) | 16.79 | ±0.01 | supercell, mesh and strain; the expansion's bar |
| Vibrational entropy (J/(K mol of atoms)) | 15.23 | ±0.25 | supercell, mesh and strain; the potential against DFT |
| Static bulk modulus (GPa) | 136.0 | ±2.7 | supercell, mesh and strain; the potential against DFT |
| Bulk modulus, quasi-harmonic over volume (GPa) | 131.6 | ±2.6 | the fit's range; the potential against DFT |
| Cp (J/(g K)) | 0.407 | ±0.001 | supercell, mesh and strain; the expansion's bar |
| Debye temperature of the hot limit, from the mean square frequency (K) | 945 | not calculated | nothing |

The linear expansion of S2 at 300 K, to first order and in 10⁻⁶/K, is:

| Run | Along a | Along b | Along c | Least principal value | Middle | Greatest |
| --- | --- | --- | --- | --- | --- | --- |
| Main | 4.0 | 4.0 | 3.0 | 3.0 | 4.0 | 4.0 |
| Repeated with other settings | 4.1 | 4.1 | 2.9 | 2.9 | 4.1 | 4.1 |

No bar covers anharmonicity beyond the quasi-harmonic level or the functional's error. The test against DFT enters only as overall ratios of the forces in a fixed cell, and strains nothing, so the potential's error can be far over these bars, most of all in the bulk modulus. With the force constants interpolated between the supercell's own wave vectors, S2 has imaginary modes down to 0.25i THz, which are left out of any sum that meets them. At q = (1/14, −1/14, −1/14) in the conventional cell's reciprocal axes, interpolation gives 0.25i THz, and a supercell that holds that wave vector gives 0.48 THz. So that mode is an artefact of the interpolation. No separate long-range electric term is added to the phonons, so the splitting of longitudinal from transverse optical modes is missing at Γ and rough near it. Values above room temperature assume that the phase survives.
